# The vibrations of TiSi3PbSe9

The nominal charges in TiSi3PbSe9 are Ti +4, Si +4, Pb +2 and Se -2. These are the harmonic vibrations of its low states, in a learned interatomic potential.

## S1, at 0.0 meV/atom

Harmonic phonons, in a supercell of 112 atoms: the mean frequency is 5.74 THz and the highest 15.25 THz.
At the few wave vectors tested for instability, no mode lies below 0.3i THz.
The zero-point energy is 35.6 meV/atom. The vibrational free energy is -24.9 meV/atom at 300 K and -341.2 at 900 K, with entropies of 4.27 and 7.44 k per atom.

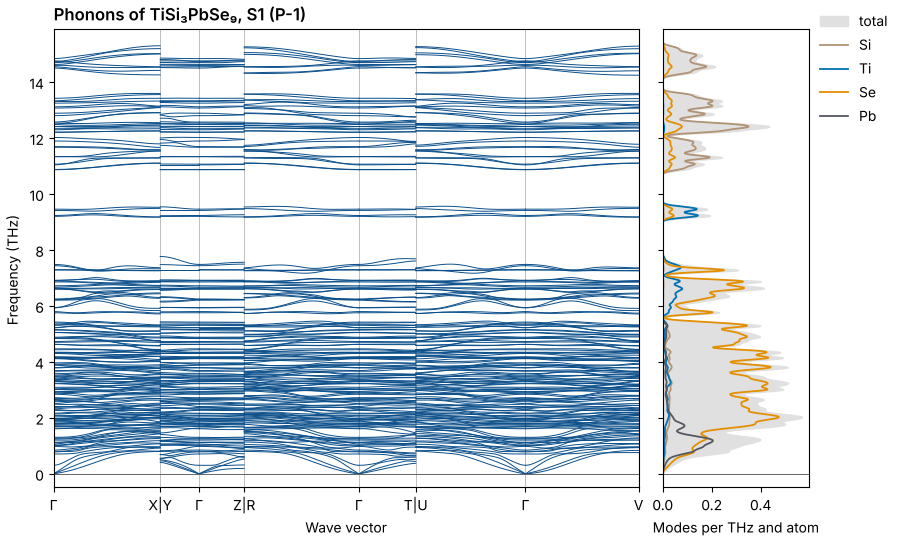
The phonon dispersion of S1, the lowest state, and its density of states by element, from finite displacements in a supercell of 896 atoms in the learned potential, with no splitting of longitudinal and transverse optical modes at Γ. No branch is imaginary. The top tenth of the frequency range, which ends near 15.3 THz, is 84% Si and 16% Se by kinetic energy, and the lowest 15% of the modes are 57% Se and 35% Pb.

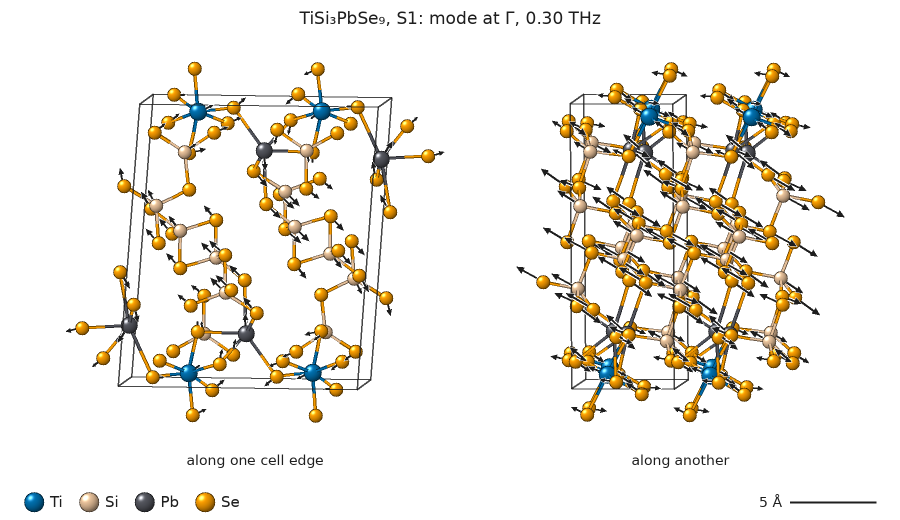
The lowest optical mode at Γ, in S1: 0.30 THz (10 cm⁻¹). By kinetic energy it is 65% Se and 24% Pb. The arrows give the atoms' displacements, much enlarged and seen along two edges of the cell. Those under 15% of the largest are left out.

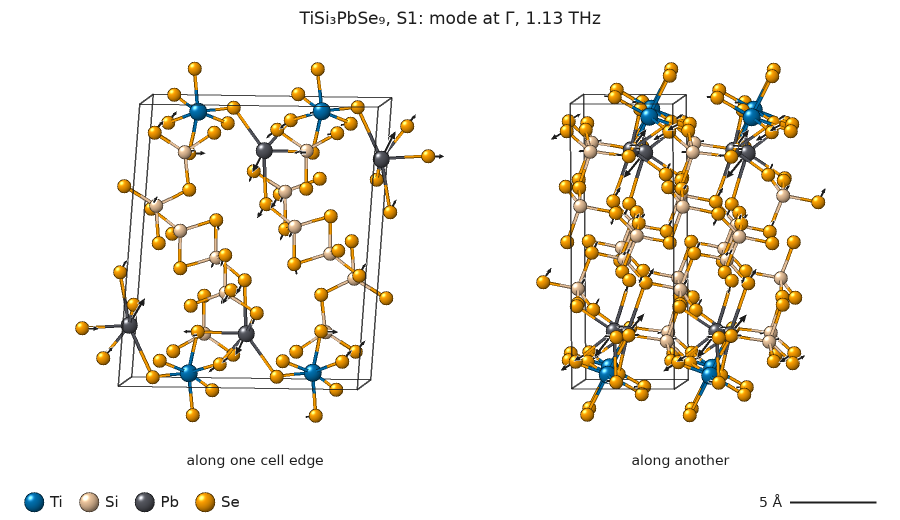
The mode at Γ in which Pb carries most of the motion, in S1: 1.13 THz (38 cm⁻¹). By kinetic energy it is 75% Pb and 23% Se. The arrows give the atoms' displacements, much enlarged and seen along two edges of the cell. Those under 15% of the largest are left out.

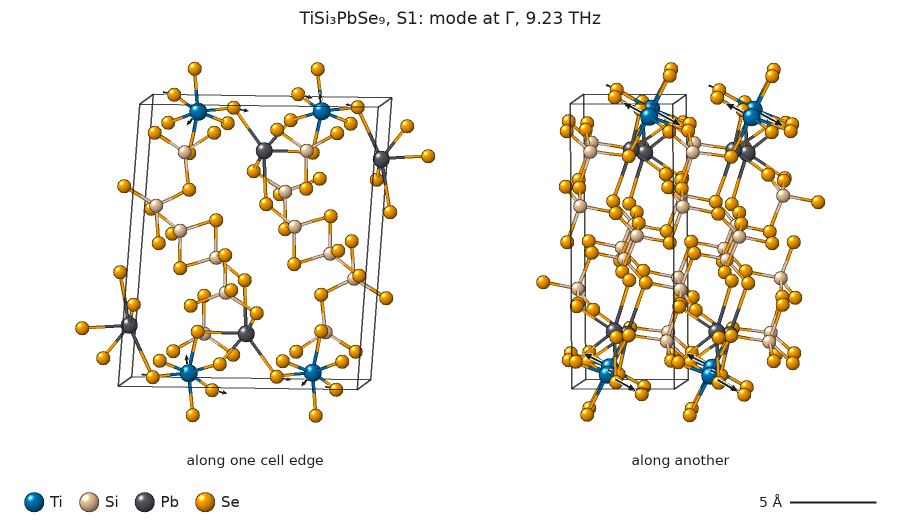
The mode at Γ in which Ti carries most of the motion, in S1: 9.23 THz (308 cm⁻¹). By kinetic energy it is 82% Ti and 17% Se. The arrows give the atoms' displacements, much enlarged and seen along two edges of the cell. Those under 15% of the largest are left out.

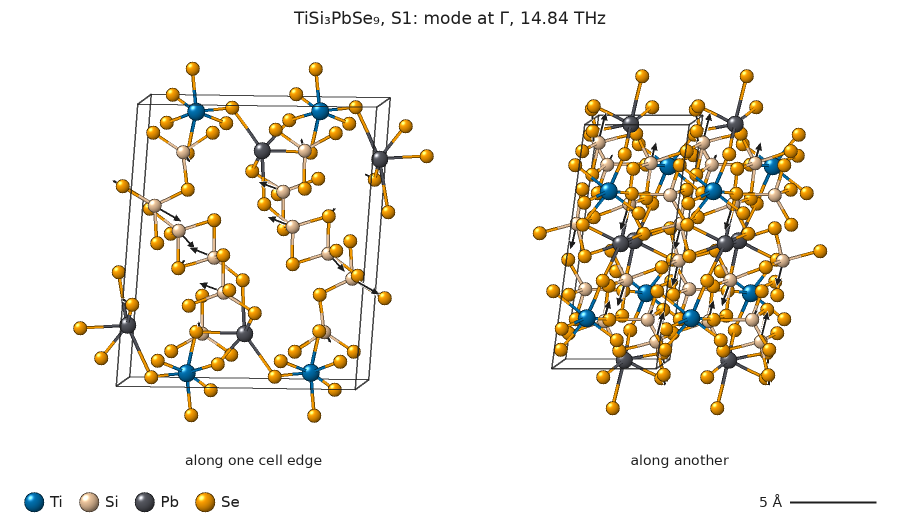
The highest mode at Γ, in S1: 14.84 THz (495 cm⁻¹). By kinetic energy it is 85% Si and 15% Se. The arrows give the atoms' displacements, much enlarged and seen along two edges of the cell. Those under 15% of the largest are left out.

## S3, at +0.7 meV/atom

Harmonic phonons, in a supercell of 126 atoms: the mean frequency is 5.74 THz and the highest 15.89 THz.
This small supercell only interpolates most wave vectors, so imaginary modes in it are weak evidence of instability. They came out at q = (0, 0.5, 0.5), 1.03i THz (its cell is too large to follow); q = (0, 0.5, 0), 1.02i THz (its cell is too large to follow); q = (0.5, 0.5, 0.5), 0.76i THz (its cell is too large to follow); q = (0.5, 0.5, 0), 0.76i THz (its cell is too large to follow).
On the mesh, 1.4% of the modes came out below 0.3i THz. Imaginary modes count as real in what follows.
The zero-point energy is 35.7 meV/atom. The vibrational free energy is -25.4 meV/atom at 300 K and -342.8 at 900 K, with entropies of 4.29 and 7.46 k per atom.

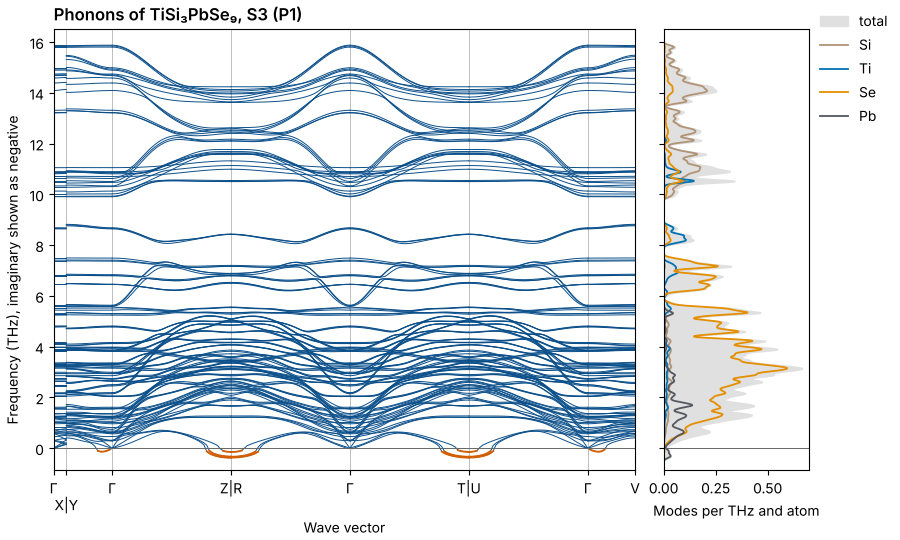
The phonon dispersion of S3, at +0.7 meV/atom, and its density of states by element, from finite displacements in a supercell of 1008 atoms in the learned potential, with no splitting of longitudinal and transverse optical modes at Γ. Branches fall to 0.38i THz, and 0.1% of all modes lie below 0.3i THz, so it is dynamically unstable. The top tenth of the frequency range, which ends near 15.9 THz, is 84% Si and 15% Se by kinetic energy.

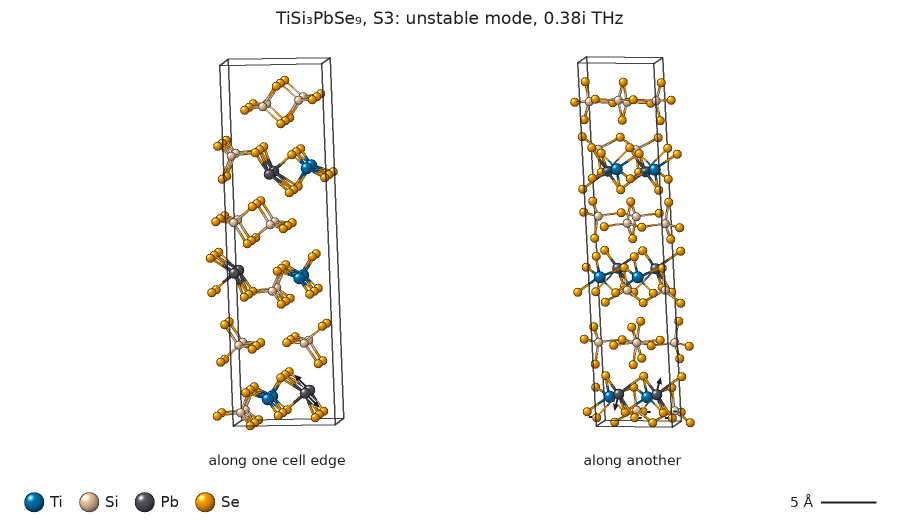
The softest mode of S3 among the wave vectors that the supercell holds, 0.38i THz at q = (0.5, 0, 0.5) in the primitive cell's axes, which is 96% Pb by kinetic energy. Moved along it and relaxed, the structure fell by 0.1 meV/atom. The arrows give the atoms' displacements, much enlarged and seen along two edges of the cell. Those under 15% of the largest are left out.

## S13, at +5.8 meV/atom

Harmonic phonons, in a supercell of 56 atoms: the mean frequency is 5.81 THz and the highest 15.99 THz.
At the few wave vectors tested for instability, no mode lies below 0.3i THz.
The zero-point energy is 36.1 meV/atom. The vibrational free energy is -25.2 meV/atom at 300 K and -342.3 at 900 K, with entropies of 4.29 and 7.45 k per atom.

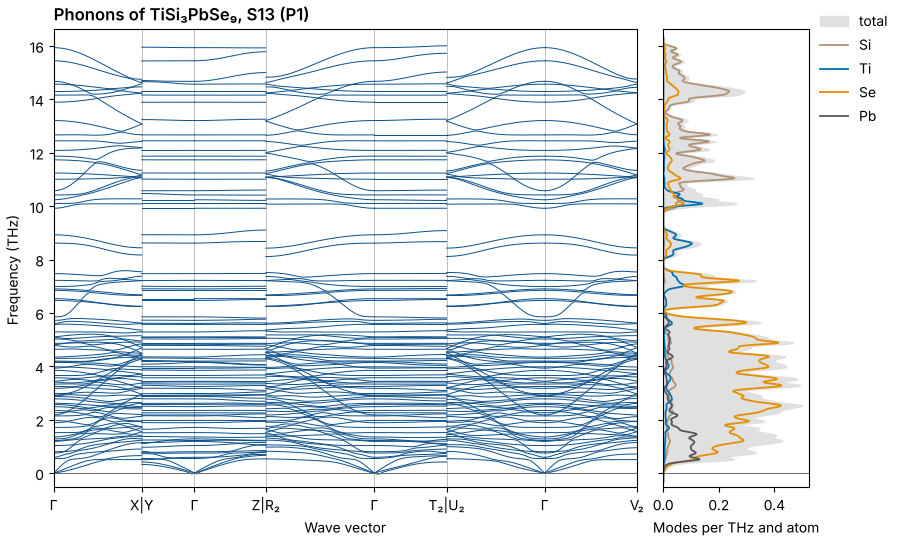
The phonon dispersion of S13, at +5.8 meV/atom, and its density of states by element, from finite displacements in a supercell of 448 atoms in the learned potential, with no splitting of longitudinal and transverse optical modes at Γ. No branch is imaginary by more than 0.1i THz. The top tenth of the frequency range, which ends near 16.0 THz, is 84% Si and 16% Se by kinetic energy, and the lowest 15% of the modes are 63% Se and 30% Pb.
